# The statistical mechanics of K3RbV8Ag3AuO24

The nominal charges in K3RbV8Ag3AuO24 are K +1, Rb +1, V +5, Ag +1, Au +1 and O -2. This works out the orderings within each of its polymorphs, which polymorph is lowest at each temperature, and whether it would split into other compounds. These energies come from a learned interatomic potential, not from DFT, and are for static structures at zero pressure. Heights are in meV per atom above the lowest state that the search found. A structure is given by its space group, its conventional cell in Å and degrees, and one atom of each site, with its Wyckoff position and fractional coordinates. Wave vectors and meshes refer to the primitive cell that was calculated, which isn't always the one printed. An atom's neighbours are those within 1.2 times the distance of its nearest, with each distance scaled by the two atoms' covalent radii, and any within the sum of those radii.

## Exchanges

The energy in eV to exchange two atoms and relax, from the cheapest to the dearest exchange tried:
In S1, in a cell of 40 atoms: K with V, 2.46 to 7.97; K with Rb, 0.06 to 0.12; K with Ag, 0.35 to 0.74; K with Au, 0.79 to 0.86; V with Rb, 4.76 to 7.38; V with Ag, 0.96 to 6.34; V with Au, 0.65 to 4.83; Rb with Ag, 0.81 to 1.17; Rb with Au, 1.25; Ag with Au, 0.59.
In S5, in a cell of 40 atoms: K with V, 1.34 to 8.08; K with Rb, 0.03 to 0.17; K with Ag, 0.02 to 0.46; K with Au, 1.40 to 1.58; V with Rb, 1.92 to 6.89; V with Ag, 1.61 to 7.66; V with Au, 5.29 to 8.42; Rb with Ag, 0.46 to 0.64; Rb with Au, 0.99; Ag with Au, 0.67 to 1.09.
In S17, in a cell of 40 atoms: K with V, 1.22 to 8.36; K with Rb, 0.04 to 0.14; K with Ag, 0.01 to 0.51; K with Au, 0.97 to 1.25; V with Rb, 1.16 to 8.59; V with Ag, 1.36 to 7.53; V with Au, 1.32 to 7.82; Rb with Ag, 0.34 to 0.72; Rb with Au, 0.34; Ag with Au, 0.60 to 1.00.
In S19, in a cell of 40 atoms: K with V, 1.65 to 8.82; K with Rb, 0.04 to 0.16; K with Ag, -0.01 to 0.49; K with Au, 0.35 to 1.07; V with Rb, 1.72 to 9.02; V with Ag, 1.38 to 7.12; V with Au, 1.84 to 8.50; Rb with Ag, 0.35 to 0.69; Rb with Au, 0.35; Ag with Au, 0.64 to 1.01.
In S2660, in a cell of 40 atoms: K with V, 0.66 to 1.87; K with Rb, -0.15 to -0.01; K with Ag, -0.29 to 0.11; K with Au, 0.02 to 0.44; V with Rb, -0.10 to 2.71; V with Ag, 0.51 to 4.24; V with Au, -0.75 to 4.02; Rb with Ag, -0.29 to 0.03; Rb with Au, 0.41; Ag with Au, -0.18 to 0.21.

## Framework F1

Framework F1 was taken from state S1. In its cell of 40 atoms, K, Rb, Ag and Au share sites, which gives 1120 arrangements. With the shared sites taken as alike it has space group C2, and 2 symmetry operations map the cell on itself. Symmetry leaves 584 distinct ones, and all were relaxed. In 56 the atoms left the framework as they relaxed.

At 900 K, kT = 0.07756 eV. For F1, the 10 largest terms g exp(−ΔE/kT), with ΔE in eV for the cell of 40 atoms above its lowest ordering, and g the number of arrangements that an ordering stands for:
1 × exp(−0.0000/0.07756) = 1
2 × exp(−0.1167/0.07756) = 0.4443
1 × exp(−0.0640/0.07756) = 0.4379
2 × exp(−0.3539/0.07756) = 0.02085
2 × exp(−0.3545/0.07756) = 0.0207
2 × exp(−0.3546/0.07756) = 0.02068
2 × exp(−0.3553/0.07756) = 0.02049
2 × exp(−0.3667/0.07756) = 0.01769
2 × exp(−0.3669/0.07756) = 0.01764
2 × exp(−0.3669/0.07756) = 0.01764
The other 574 orderings add 0.1007.
Z = 2.119, so F = −kT ln Z = -0.0582 eV for the cell, or -1.46 meV/atom. The mean ΔE is 0.0823 eV, so S = ln Z + ⟨ΔE⟩/kT = 0.751 + 1.061 = 1.812 k for the cell, against ln 1120 = 7.021 k for a random arrangement.

The lowest ordering of F1:
P1; a 7.329, b 7.330, c 11.531, α 82.3, β 82.4, γ 85.6
K 0.313 0.692 0.106
K 0.311 0.690 0.643
K 0.696 0.306 0.874
Rb 0.681 0.321 0.374
V 0.386 0.211 0.138
V 0.629 0.819 0.360
V 0.183 0.374 0.389
V 0.810 0.640 0.111
V 0.362 0.193 0.638
V 0.629 0.798 0.860
V 0.204 0.374 0.889
V 0.792 0.617 0.611
Ag 0.930 0.106 0.138
Ag 0.897 0.073 0.611
Ag 0.090 0.913 0.875
Au 0.228 0.775 0.374
O 0.347 0.365 0.006
O 0.648 0.661 0.491
O 0.342 0.355 0.258
O 0.647 0.687 0.238
O 0.248 0.041 0.153
O 0.795 0.958 0.338
O 0.044 0.208 0.411
O 0.964 0.798 0.080
O 0.912 0.436 0.141
O 0.052 0.578 0.372
O 0.426 0.951 0.377
O 0.603 0.135 0.120
O 0.315 0.356 0.511
O 0.676 0.644 0.990
O 0.868 0.399 0.629
O 0.111 0.584 0.863
O 0.205 0.039 0.669
O 0.779 0.960 0.828
O 0.359 0.327 0.759
O 0.638 0.656 0.743
O 0.962 0.755 0.596
O 0.043 0.224 0.921
O 0.419 0.891 0.886
O 0.567 0.091 0.608
K has 7 or 8 O at 2.66–3.04 Å; Rb has 8 O at 2.80–3.03 Å; V has 4 O at 1.62–1.82 Å; Ag has 6 O at 2.37–2.58 Å; Au has 2 O at 2.02 Å.
Volume 15.18 Å³/atom. Energy 0.0 meV/atom.

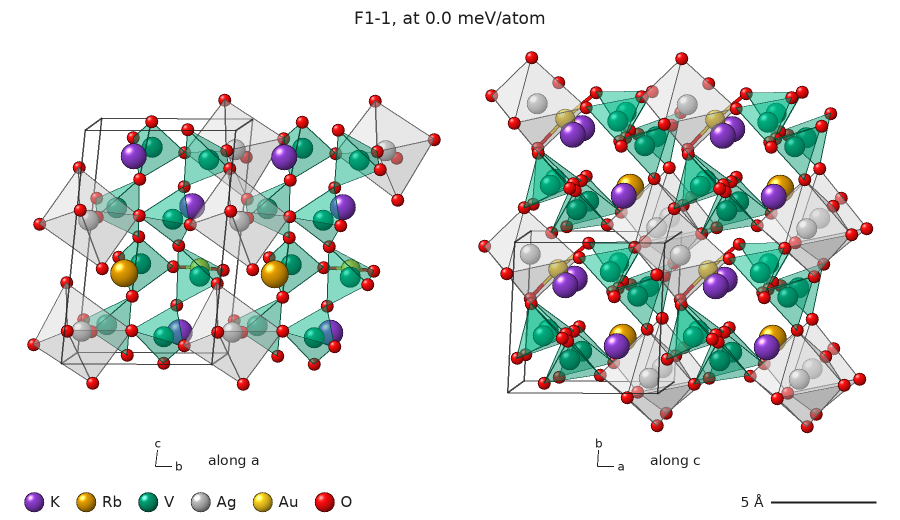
F1-1, at 0.0 meV/atom, seen along a (left) and along c (right), with its conventional cell outlined. Polyhedra are drawn round V and Ag, and the bonds of K and Rb are left out.

The special quasirandom structure of F1, relaxed:
P1; a 7.443, b 7.583, c 11.404, α 80.4, β 78.8, γ 88.9
K 0.329 0.756 0.921
K 0.744 0.343 0.162
K 0.881 0.106 0.872
Rb 0.158 0.824 0.621
V 0.815 0.621 0.892
V 0.200 0.344 0.596
V 0.643 0.795 0.642
V 0.367 0.281 0.842
V 0.717 0.613 0.399
V 0.236 0.373 0.129
V 0.607 0.807 0.136
V 0.397 0.141 0.362
Ag 0.242 0.673 0.332
Ag 0.917 0.093 0.389
Ag 0.075 0.914 0.161
Au 0.688 0.306 0.604
O 0.646 0.670 0.021
O 0.371 0.247 0.492
O 0.702 0.637 0.765
O 0.275 0.415 0.725
O 0.985 0.766 0.865
O 0.040 0.193 0.647
O 0.816 0.932 0.579
O 0.243 0.099 0.891
O 0.586 0.227 0.785
O 0.467 0.908 0.697
O 0.115 0.521 0.520
O 0.891 0.420 0.930
O 0.576 0.689 0.524
O 0.355 0.391 0.973
O 0.602 0.055 0.340
O 0.410 0.908 0.127
O 0.901 0.740 0.353
O 0.069 0.221 0.168
O 0.593 0.649 0.277
O 0.389 0.312 0.231
O 0.234 0.986 0.376
O 0.779 0.953 0.109
O 0.152 0.572 0.147
O 0.779 0.392 0.421
K has 6 or 7 O at 2.58–3.09 Å (uncounted ones from 3.11); Rb has 6 O at 2.73–2.96 Å; V has 4 O at 1.63–1.84 Å; Ag has 5 O at 2.29–2.67 Å; Au has 2 O at 2.05–2.06 Å.
Volume 15.56 Å³/atom. Energy +37.1 meV/atom.

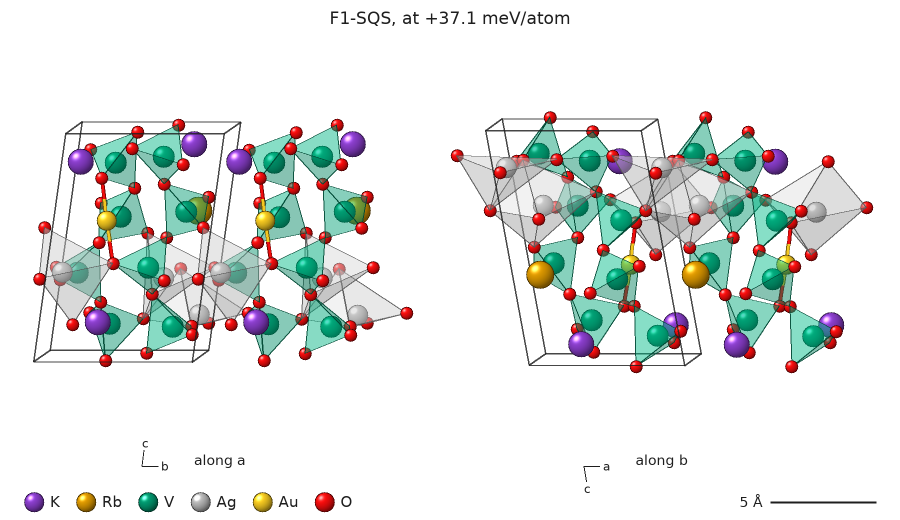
F1-SQS, at +37.1 meV/atom, seen along a (left) and along b (right), with its conventional cell outlined. Polyhedra are drawn round V and Ag, and the bonds of K and Rb are left out.

## Framework F2

Framework F2 was taken from state S5. In its cell of 40 atoms, K, Rb, Ag and Au share sites, which gives 1120 arrangements. With the shared sites taken as alike it has space group P1, and 1 symmetry operations map the cell on itself. Symmetry leaves 1120 distinct ones, and all were relaxed. In 608 the atoms left the framework as they relaxed.

At 300 K, kT = 0.02585 eV. For F2, the 10 largest terms g exp(−ΔE/kT), with ΔE in eV for the cell of 40 atoms above its lowest ordering, and g the number of arrangements that an ordering stands for:
1 × exp(−0.0000/0.02585) = 1
1 × exp(−0.0189/0.02585) = 0.4818
1 × exp(−0.0211/0.02585) = 0.4418
1 × exp(−0.0269/0.02585) = 0.3535
1 × exp(−0.0795/0.02585) = 0.04614
1 × exp(−0.1065/0.02585) = 0.01626
1 × exp(−0.1214/0.02585) = 0.009132
1 × exp(−0.1232/0.02585) = 0.008531
1 × exp(−0.1286/0.02585) = 0.006901
1 × exp(−0.1474/0.02585) = 0.003335
The other 1110 orderings add 0.008363.
Z = 2.376, so F = −kT ln Z = -0.0224 eV for the cell, or -0.56 meV/atom. The mean ΔE is 0.0161 eV, so S = ln Z + ⟨ΔE⟩/kT = 0.865 + 0.623 = 1.488 k for the cell, against ln 1120 = 7.021 k for a random arrangement.

At 900 K, kT = 0.07756 eV. For F2, the 10 largest terms g exp(−ΔE/kT), with ΔE in eV for the cell of 40 atoms above its lowest ordering, and g the number of arrangements that an ordering stands for:
1 × exp(−0.0000/0.07756) = 1
1 × exp(−0.0189/0.07756) = 0.7839
1 × exp(−0.0211/0.07756) = 0.7616
1 × exp(−0.0269/0.07756) = 0.7071
1 × exp(−0.0795/0.07756) = 0.3587
1 × exp(−0.1065/0.07756) = 0.2534
1 × exp(−0.1214/0.07756) = 0.209
1 × exp(−0.1232/0.07756) = 0.2043
1 × exp(−0.1286/0.07756) = 0.1904
1 × exp(−0.1474/0.07756) = 0.1494
The other 1110 orderings add 1.127.
Z = 5.745, so F = −kT ln Z = -0.1356 eV for the cell, or -3.39 meV/atom. The mean ΔE is 0.0863 eV, so S = ln Z + ⟨ΔE⟩/kT = 1.748 + 1.113 = 2.861 k for the cell, against ln 1120 = 7.021 k for a random arrangement.

For F2 against temperature: the mean energy and the free energy of the arrangements (meV/atom above the lowest state, without vibrations), their entropy and heat capacity (k per atom), the lowest ordering's share, and the Warren–Cowley parameters of nearest shared sites (K-Rb, K-Ag, K-Au, Rb-Ag, Rb-Au, Ag-Au), which are negative where unlike neighbours are commoner than by chance. Where the atoms' sizes differ much, that shell can miss the longer bonds, and since the parameters are normalised by the overall composition they can then pass their usual bounds. An ordering's symmetry copies count as arrangements here. A random arrangement's entropy is 0.176 k per atom.
100 K: E +3.0, F +2.8, S 0.017, C 0.024, lowest 80%, α -0.33 -0.78 -0.33 1.00 1.00 -1.67
200 K: E +3.1, F +2.6, S 0.031, C 0.015, lowest 54%, α -0.34 -0.77 -0.32 0.99 0.99 -1.66
300 K: E +3.3, F +2.3, S 0.037, C 0.018, lowest 42%, α -0.36 -0.75 -0.28 0.94 0.96 -1.63; 2.8% has left the framework
450 K: E +3.6, F +1.8, S 0.046, C 0.027, lowest 32%, α -0.39 -0.68 -0.20 0.80 0.87 -1.54; 8.0% has left the framework
600 K: E +4.0, F +1.1, S 0.055, C 0.034, lowest 26%, α -0.39 -0.61 -0.12 0.63 0.77 -1.45; 13% has left the framework
750 K: E +4.4, F +0.3, S 0.063, C 0.041, lowest 21%, α -0.37 -0.56 -0.07 0.48 0.68 -1.35; 18% has left the framework
900 K: E +5.0, F -0.5, S 0.072, C 0.050, lowest 17%, α -0.34 -0.51 -0.04 0.35 0.60 -1.25; 21% has left the framework
1050 K: E +5.7, F -1.5, S 0.080, C 0.060, lowest 14%, α -0.30 -0.47 -0.03 0.24 0.53 -1.16; 24% has left the framework
1200 K: E +6.6, F -2.6, S 0.089, C 0.068, lowest 12%, α -0.26 -0.43 -0.03 0.15 0.46 -1.06; 27% has left the framework
1500 K: E +8.5, F -5.1, S 0.105, C 0.079, lowest 8.5%, α -0.19 -0.38 -0.05 0.03 0.32 -0.89; 30% has left the framework
1800 K: E +10.5, F -8.0, S 0.120, C 0.078, lowest 6.1%, α -0.14 -0.35 -0.07 -0.04 0.20 -0.73; 33% has left the framework

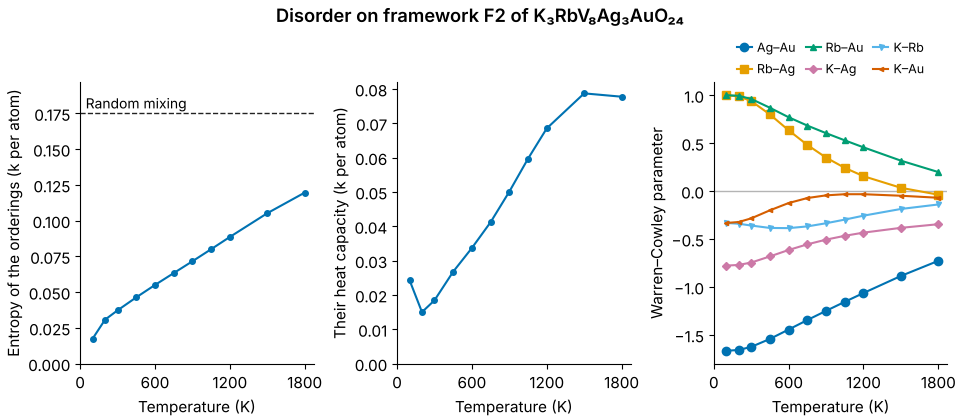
The orderings of framework F2 in equilibrium, without vibrations. Their entropy is 0.037 k per atom at 300 K and 0.072 at 900 K, against 0.176 for random mixing. A negative Warren–Cowley parameter means that unlike neighbours are commoner than by chance; up to 33% of the weight is on orderings that left the framework.

The lowest ordering of F2:
P1; a 6.986, b 6.995, c 14.541, α 92.3, β 95.4, γ 117.2
K 0.404 0.376 0.674
K 0.952 0.448 0.872
K 0.702 0.321 0.175
Rb 0.453 0.669 0.296
V 0.194 0.310 0.075
V 0.959 0.960 0.911
V 0.493 0.171 0.426
V 0.372 0.870 0.585
V 0.708 0.791 0.077
V 0.459 0.459 0.909
V 0.006 0.652 0.425
V 0.864 0.381 0.587
Ag 0.072 0.035 0.271
Ag 0.904 0.874 0.692
Ag 0.445 0.935 0.826
Au 0.934 0.018 0.504
O 0.578 0.114 0.333
O 0.539 0.780 0.627
O 0.572 0.157 0.561
O 0.300 0.878 0.451
O 0.070 0.455 0.089
O 0.739 0.699 0.949
O 0.269 0.940 0.670
O 0.803 0.752 0.180
O 0.323 0.267 0.397
O 0.099 0.859 0.861
O 0.365 0.574 0.832
O 0.478 0.501 0.045
O 0.012 0.526 0.332
O 0.974 0.213 0.617
O 0.116 0.595 0.544
O 0.756 0.441 0.470
O 0.568 0.919 0.094
O 0.186 0.249 0.939
O 0.850 0.507 0.681
O 0.287 0.271 0.180
O 0.896 0.823 0.393
O 0.531 0.300 0.851
O 0.807 0.011 0.830
O 0.967 0.022 0.044
K has 7 O at 2.59–3.01 Å; Rb has 7 O at 2.84–3.15 Å; V has 5 O at 1.61–2.01 Å, not counting any longer bonds; Ag has 4 to 6 O at 2.24–2.72 Å; Au has 2 O at 1.99–2.00 Å.
Volume 15.65 Å³/atom. Energy +2.9 meV/atom.

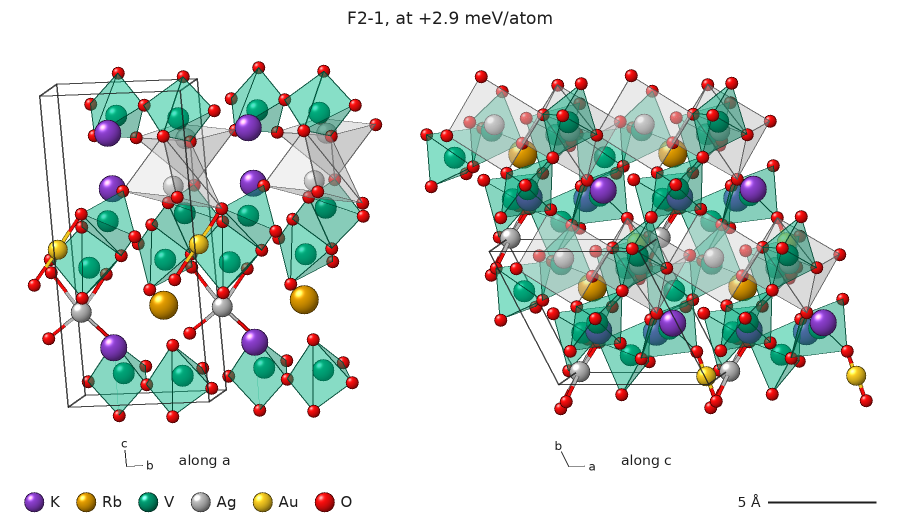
F2-1, at +2.9 meV/atom, seen along a (left) and along c (right), with its conventional cell outlined. Polyhedra are drawn round V and Ag where four to nine neighbours enclose it, and the bonds of K and Rb are left out.

The special quasirandom structure of F2, relaxed:
P1; a 6.692, b 6.970, c 15.066, α 91.0, β 97.8, γ 116.4
K 0.407 0.397 0.685
K 0.465 0.584 0.289
K 0.983 0.118 0.431
Rb 0.154 0.881 0.217
V 0.212 0.325 0.076
V 0.964 0.955 0.924
V 0.490 0.129 0.434
V 0.356 0.887 0.603
V 0.646 0.855 0.060
V 0.449 0.470 0.913
V 0.013 0.625 0.433
V 0.858 0.375 0.599
Ag 0.932 0.433 0.839
Ag 0.909 0.886 0.700
Ag 0.447 0.958 0.847
Au 0.738 0.355 0.139
O 0.552 0.972 0.373
O 0.548 0.805 0.633
O 0.547 0.172 0.571
O 0.240 0.908 0.479
O 0.058 0.403 0.136
O 0.714 0.717 0.960
O 0.279 0.960 0.694
O 0.676 0.854 0.170
O 0.350 0.222 0.365
O 0.080 0.818 0.880
O 0.316 0.547 0.832
O 0.379 0.575 0.029
O 0.132 0.529 0.370
O 0.974 0.216 0.627
O 0.103 0.616 0.565
O 0.779 0.370 0.467
O 0.527 0.006 0.025
O 0.225 0.228 0.956
O 0.838 0.503 0.690
O 0.415 0.303 0.149
O 0.867 0.719 0.366
O 0.569 0.344 0.863
O 0.829 0.031 0.842
O 0.967 0.037 0.051
K has 6 or 7 O at 2.52–3.04 Å (uncounted ones from 3.07); Rb has 8 O at 2.94–3.36 Å; V has 5 O at 1.63–2.06 Å, not counting any longer bonds; Ag has 5 or 6 O at 2.30–2.65 Å; Au has 2 O at 2.02–2.05 Å.
Volume 15.54 Å³/atom. Energy +26.9 meV/atom.

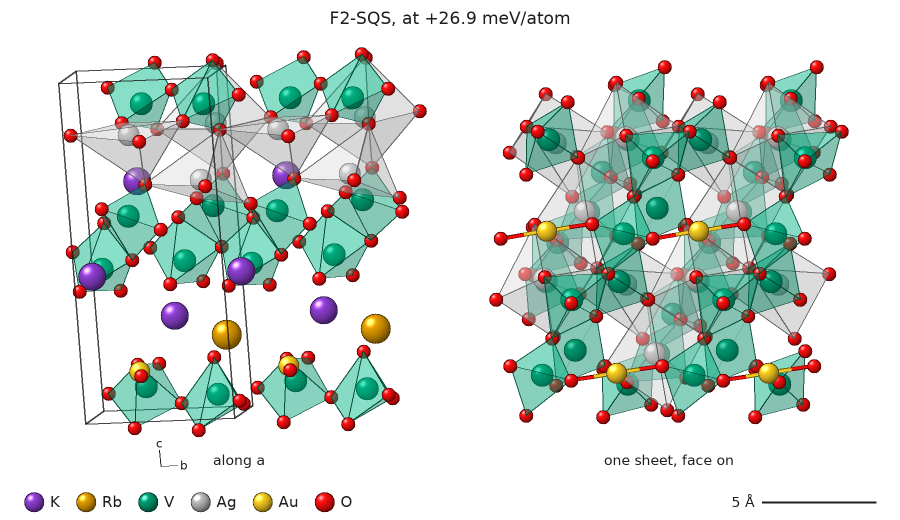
F2-SQS, at +26.9 meV/atom, seen along a (left) and as one sheet, face on (right), with its conventional cell outlined. Polyhedra are drawn round V and Ag, and the bonds of K and Rb are left out.

## Framework F3

Framework F3 was taken from state S19. In its cell of 40 atoms, K, Rb, Ag and Au share sites, which gives 1120 arrangements. With the shared sites taken as alike it has space group P1, and 1 symmetry operations map the cell on itself. Symmetry leaves 1120 distinct ones, and all were relaxed. In 876 the atoms left the framework as they relaxed.

At 300 K, kT = 0.02585 eV. For F3, the 10 largest terms g exp(−ΔE/kT), with ΔE in eV for the cell of 40 atoms above its lowest ordering, and g the number of arrangements that an ordering stands for:
1 × exp(−0.0000/0.02585) = 1
1 × exp(−0.0101/0.02585) = 0.6771
1 × exp(−0.0350/0.02585) = 0.2582
1 × exp(−0.0395/0.02585) = 0.2172
1 × exp(−0.0426/0.02585) = 0.1928
1 × exp(−0.0466/0.02585) = 0.1646
1 × exp(−0.1288/0.02585) = 0.00687
1 × exp(−0.1326/0.02585) = 0.005921
1 × exp(−0.1434/0.02585) = 0.003899
1 × exp(−0.1551/0.02585) = 0.002482
The other 1110 orderings add 0.00943.
Z = 2.538, so F = −kT ln Z = -0.0241 eV for the cell, or -0.60 meV/atom. The mean ΔE is 0.0176 eV, so S = ln Z + ⟨ΔE⟩/kT = 0.932 + 0.680 = 1.611 k for the cell, against ln 1120 = 7.021 k for a random arrangement.

At 900 K, kT = 0.07756 eV. For F3, the 10 largest terms g exp(−ΔE/kT), with ΔE in eV for the cell of 40 atoms above its lowest ordering, and g the number of arrangements that an ordering stands for:
1 × exp(−0.0000/0.07756) = 1
1 × exp(−0.0101/0.07756) = 0.8781
1 × exp(−0.0350/0.07756) = 0.6368
1 × exp(−0.0395/0.07756) = 0.6011
1 × exp(−0.0426/0.07756) = 0.5777
1 × exp(−0.0466/0.07756) = 0.5481
1 × exp(−0.1288/0.07756) = 0.1901
1 × exp(−0.1326/0.07756) = 0.1809
1 × exp(−0.1434/0.07756) = 0.1574
1 × exp(−0.1551/0.07756) = 0.1354
The other 1110 orderings add 1.805.
Z = 6.711, so F = −kT ln Z = -0.1476 eV for the cell, or -3.69 meV/atom. The mean ΔE is 0.1035 eV, so S = ln Z + ⟨ΔE⟩/kT = 1.904 + 1.335 = 3.239 k for the cell, against ln 1120 = 7.021 k for a random arrangement.

For F3 against temperature: the mean energy and the free energy of the arrangements (meV/atom above the lowest state, without vibrations), their entropy and heat capacity (k per atom), the lowest ordering's share, and the Warren–Cowley parameters of nearest shared sites (K-Rb, K-Ag, K-Au, Rb-Ag, Rb-Au, Ag-Au), which are negative where unlike neighbours are commoner than by chance. Where the atoms' sizes differ much, that shell can miss the longer bonds, and since the parameters are normalised by the overall composition they can then pass their usual bounds. An ordering's symmetry copies count as arrangements here. A random arrangement's entropy is 0.176 k per atom.
100 K: E +3.6, F +3.5, S 0.017, C 0.019, lowest 74%, α -2.48 -0.18 1.00 0.93 1.00 -2.56
200 K: E +3.8, F +3.3, S 0.032, C 0.021, lowest 51%, α -2.13 -0.18 1.00 0.57 1.00 -2.56
300 K: E +4.0, F +3.0, S 0.040, C 0.019, lowest 39%, α -1.85 -0.18 1.00 0.31 1.00 -2.56
450 K: E +4.3, F +2.4, S 0.049, C 0.028, lowest 30%, α -1.56 -0.17 1.00 0.10 0.99 -2.55
600 K: E +4.7, F +1.7, S 0.059, C 0.041, lowest 23%, α -1.31 -0.16 0.97 -0.01 0.95 -2.52; 1.4% has left the framework
750 K: E +5.4, F +0.8, S 0.070, C 0.055, lowest 19%, α -1.08 -0.16 0.91 -0.07 0.86 -2.43; 4.0% has left the framework
900 K: E +6.1, F -0.1, S 0.081, C 0.067, lowest 15%, α -0.88 -0.15 0.80 -0.09 0.76 -2.29; 8.1% has left the framework
1050 K: E +7.1, F -1.3, S 0.092, C 0.077, lowest 12%, α -0.71 -0.14 0.68 -0.11 0.63 -2.11; 13% has left the framework
1200 K: E +8.1, F -2.5, S 0.103, C 0.082, lowest 10%, α -0.57 -0.14 0.54 -0.12 0.51 -1.91; 19% has left the framework
1500 K: E +10.2, F -5.4, S 0.121, C 0.080, lowest 6.2%, α -0.37 -0.14 0.30 -0.13 0.29 -1.50; 31% has left the framework
1800 K: E +12.2, F -8.7, S 0.135, C 0.070, lowest 4.2%, α -0.25 -0.15 0.12 -0.13 0.12 -1.15; 41% has left the framework

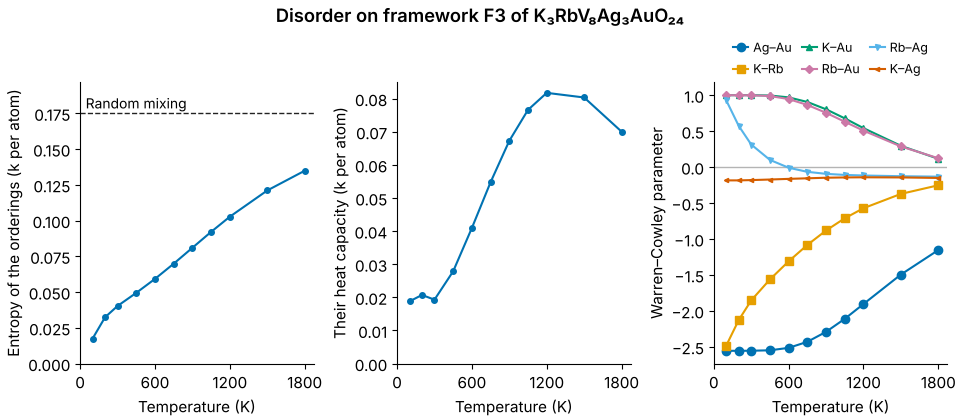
The orderings of framework F3 in equilibrium, without vibrations. Their entropy is 0.040 k per atom at 300 K and 0.081 at 900 K, against 0.176 for random mixing. A negative Warren–Cowley parameter means that unlike neighbours are commoner than by chance; up to 41% of the weight is on orderings that left the framework.

The lowest ordering of F3:
P1; a 6.958, b 7.009, c 14.426, α 93.2, β 93.7, γ 117.2
K 0.689 0.605 0.330
K 0.228 0.834 0.816
K 0.141 0.571 0.160
Rb 0.422 0.516 0.688
V 0.285 0.336 0.917
V 0.615 0.581 0.089
V 0.895 0.509 0.573
V 0.194 0.635 0.412
V 0.780 0.829 0.917
V 0.125 0.065 0.083
V 0.414 0.981 0.577
V 0.686 0.139 0.416
Ag 0.659 0.089 0.165
Ag 0.757 0.296 0.807
Ag 0.191 0.111 0.309
Au 0.049 0.063 0.497
O 0.951 0.455 0.678
O 0.280 0.475 0.362
O 0.910 0.429 0.438
O 0.191 0.690 0.548
O 0.131 0.427 0.865
O 0.873 0.796 0.046
O 0.118 0.748 0.330
O 0.805 0.691 0.826
O 0.785 0.670 0.581
O 0.717 0.437 0.140
O 0.016 0.144 0.168
O 0.077 0.055 0.946
O 0.531 0.962 0.674
O 0.853 0.032 0.383
O 0.470 0.883 0.456
O 0.637 0.233 0.535
O 0.666 0.977 0.881
O 0.323 0.347 0.056
O 0.552 0.161 0.323
O 0.405 0.261 0.838
O 0.245 0.087 0.608
O 0.291 0.980 0.127
O 0.569 0.723 0.172
O 0.531 0.605 0.960
K has 6 or 7 O at 2.64–3.00 Å; Rb has 8 O at 2.82–3.28 Å; V has 5 O at 1.61–2.01 Å, not counting any longer bonds; Ag has 5 or 6 O at 2.33–2.71 Å; Au has 2 O at 1.98–2.01 Å.
Volume 15.54 Å³/atom. Energy +3.6 meV/atom.

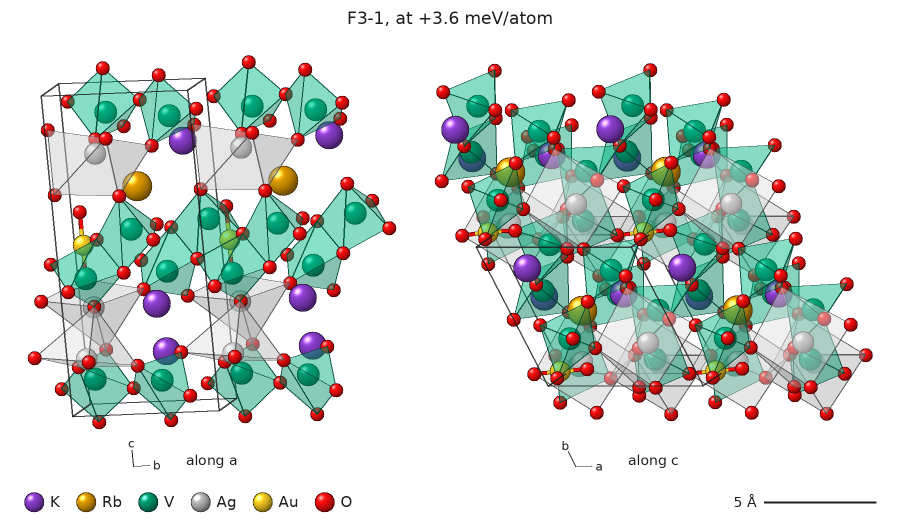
F3-1, at +3.6 meV/atom, seen along a (left) and along c (right), with its conventional cell outlined. Polyhedra are drawn round V and Ag, and the bonds of K and Rb are left out.

The special quasirandom structure of F3, relaxed:
P1; a 6.869, b 6.874, c 15.008, α 97.6, β 97.3, γ 115.5
K 0.883 0.459 0.825
K 0.398 0.801 0.180
K 0.824 0.845 0.650
Rb 0.404 0.966 0.831
V 0.353 0.267 0.097
V 0.451 0.508 0.938
V 0.978 0.458 0.417
V 0.297 0.809 0.586
V 0.851 0.772 0.097
V 0.967 0.999 0.935
V 0.490 0.947 0.417
V 0.794 0.308 0.587
Ag 0.330 0.366 0.683
Ag 0.955 0.909 0.331
Ag 0.440 0.395 0.330
Au 0.894 0.297 0.166
O 0.833 0.528 0.342
O 0.237 0.992 0.642
O 0.008 0.561 0.551
O 0.247 0.728 0.453
O 0.537 0.197 0.147
O 0.746 0.745 0.968
O 0.410 0.718 0.664
O 0.829 0.948 0.179
O 0.079 0.306 0.365
O 0.289 0.622 0.921
O 0.968 0.878 0.832
O 0.099 0.982 0.058
O 0.344 0.020 0.344
O 0.665 0.423 0.641
O 0.566 0.007 0.554
O 0.745 0.225 0.454
O 0.970 0.634 0.144
O 0.269 0.228 0.965
O 0.961 0.276 0.667
O 0.252 0.370 0.177
O 0.581 0.796 0.358
O 0.838 0.149 0.924
O 0.479 0.400 0.837
O 0.553 0.541 0.071
K has 6 or 7 O at 2.60–3.08 Å; Rb has 7 O at 2.75–3.02 Å; V has 5 O at 1.63–1.99 Å, not counting any longer bonds; Ag has 5 O at 2.30–2.45 Å; Au has 4 O at 2.21–2.29 Å.
Volume 15.52 Å³/atom. Energy +24.9 meV/atom.

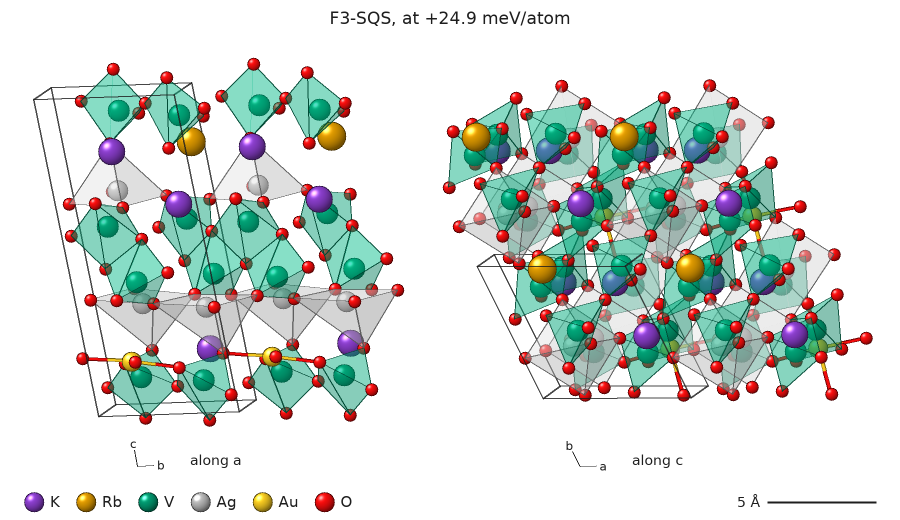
F3-SQS, at +24.9 meV/atom, seen along a (left) and along c (right), with its conventional cell outlined. Polyhedra are drawn round V and Ag, and the bonds of K and Rb are left out.

## Framework F4

Framework F4 was taken from state S2660. In its cell of 40 atoms, K, Rb, Ag and Au share sites, which gives 1120 arrangements. With the shared sites taken as alike it has space group P1, and 1 symmetry operations map the cell on itself. Symmetry leaves 1120 distinct ones, and all were relaxed. In 140 the atoms left the framework as they relaxed.

At 300 K, kT = 0.02585 eV. For F4, the 10 largest terms g exp(−ΔE/kT), with ΔE in eV for the cell of 40 atoms above its lowest ordering, and g the number of arrangements that an ordering stands for:
1 × exp(−0.0000/0.02585) = 1
1 × exp(−0.0870/0.02585) = 0.0345
1 × exp(−0.0874/0.02585) = 0.03402
1 × exp(−0.0877/0.02585) = 0.0336
1 × exp(−0.0878/0.02585) = 0.0335
1 × exp(−0.0900/0.02585) = 0.03077
1 × exp(−0.0923/0.02585) = 0.02812
1 × exp(−0.0958/0.02585) = 0.02462
1 × exp(−0.1034/0.02585) = 0.01829
1 × exp(−0.1037/0.02585) = 0.0181
The other 1110 orderings add 0.2808.
Z = 1.536, so F = −kT ln Z = -0.0111 eV for the cell, or -0.28 meV/atom. The mean ΔE is 0.0416 eV, so S = ln Z + ⟨ΔE⟩/kT = 0.429 + 1.610 = 2.039 k for the cell, against ln 1120 = 7.021 k for a random arrangement.

At 900 K, kT = 0.07756 eV. For F4, the 10 largest terms g exp(−ΔE/kT), with ΔE in eV for the cell of 40 atoms above its lowest ordering, and g the number of arrangements that an ordering stands for:
1 × exp(−0.0000/0.07756) = 1
1 × exp(−0.0870/0.07756) = 0.3255
1 × exp(−0.0874/0.07756) = 0.324
1 × exp(−0.0877/0.07756) = 0.3227
1 × exp(−0.0878/0.07756) = 0.3224
1 × exp(−0.0900/0.07756) = 0.3133
1 × exp(−0.0923/0.07756) = 0.3041
1 × exp(−0.0958/0.07756) = 0.2909
1 × exp(−0.1034/0.07756) = 0.2635
1 × exp(−0.1037/0.07756) = 0.2625
The other 1110 orderings add 21.65.
Z = 25.38, so F = −kT ln Z = -0.2508 eV for the cell, or -6.27 meV/atom. The mean ΔE is 0.1918 eV, so S = ln Z + ⟨ΔE⟩/kT = 3.234 + 2.473 = 5.707 k for the cell, against ln 1120 = 7.021 k for a random arrangement.

For F4 against temperature: the mean energy and the free energy of the arrangements (meV/atom above the lowest state, without vibrations), their entropy and heat capacity (k per atom), the lowest ordering's share, and the Warren–Cowley parameters of nearest shared sites (K-Rb, K-Ag, K-Au, Rb-Ag, Rb-Au, Ag-Au), which are negative where unlike neighbours are commoner than by chance. Where the atoms' sizes differ much, that shell can miss the longer bonds, and since the parameters are normalised by the overall composition they can then pass their usual bounds. An ordering's symmetry copies count as arrangements here. A random arrangement's entropy is 0.176 k per atom.
100 K: E +45.2, F +45.2, S 0.000, C 0.001, lowest 100%, α -1.67 1.00 1.00 1.00 1.00 -1.67
200 K: E +45.3, F +45.2, S 0.011, C 0.053, lowest 94%, α -1.66 0.99 0.99 1.00 0.99 -1.66
300 K: E +46.2, F +44.9, S 0.051, C 0.138, lowest 65%, α -1.52 0.88 0.88 0.93 0.78 -1.48
450 K: E +47.8, F +43.9, S 0.102, C 0.097, lowest 26%, α -1.05 0.49 0.55 0.68 0.10 -0.92; 1.6% has left the framework
600 K: E +48.8, F +42.4, S 0.124, C 0.059, lowest 12%, α -0.69 0.21 0.30 0.48 -0.35 -0.52; 2.7% has left the framework
750 K: E +49.5, F +40.7, S 0.135, C 0.044, lowest 6.3%, α -0.48 0.05 0.14 0.34 -0.57 -0.28; 3.8% has left the framework
900 K: E +50.0, F +38.9, S 0.143, C 0.037, lowest 3.9%, α -0.35 -0.04 0.03 0.24 -0.67 -0.14; 4.7% has left the framework
1050 K: E +50.4, F +37.0, S 0.148, C 0.033, lowest 2.7%, α -0.26 -0.10 -0.04 0.17 -0.72 -0.05; 5.6% has left the framework
1200 K: E +50.8, F +35.1, S 0.152, C 0.029, lowest 2.0%, α -0.20 -0.13 -0.10 0.11 -0.73 0.01; 6.3% has left the framework
1500 K: E +51.5, F +31.1, S 0.158, C 0.024, lowest 1.3%, α -0.12 -0.17 -0.16 0.03 -0.72 0.07; 7.5% has left the framework
1800 K: E +52.1, F +26.9, S 0.162, C 0.020, lowest 0.9%, α -0.09 -0.18 -0.20 -0.02 -0.69 0.10; 8.4% has left the framework

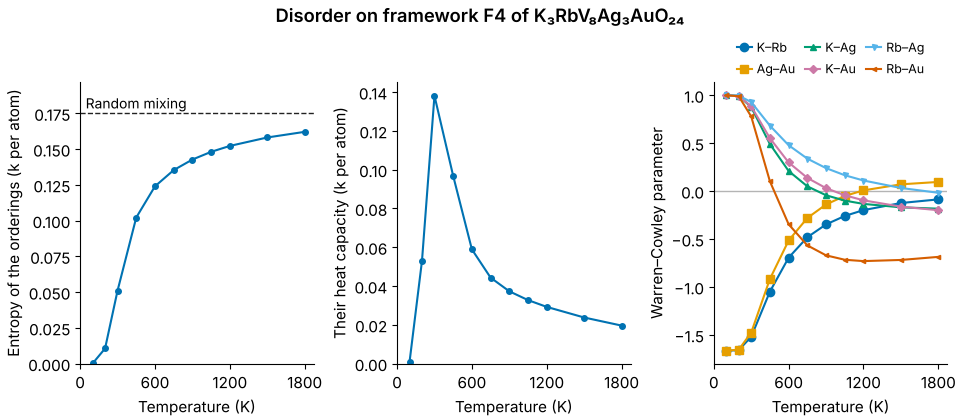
The orderings of framework F4 in equilibrium, without vibrations. Their entropy is 0.051 k per atom at 300 K and 0.143 at 900 K, against 0.176 for random mixing. A negative Warren–Cowley parameter means that unlike neighbours are commoner than by chance.

The lowest ordering of F4:
P1; a 6.535, b 9.131, c 9.312, α 92.8, β 91.0, γ 91.0
K 0.006 0.466 0.511
K 0.496 0.004 0.432
K 0.492 0.472 0.506
Rb 0.980 0.999 0.444
V 0.747 0.666 0.223
V 0.250 0.203 0.745
V 0.736 0.250 0.196
V 0.238 0.228 0.190
V 0.748 0.217 0.715
V 0.259 0.768 0.728
V 0.248 0.677 0.217
V 0.752 0.743 0.725
Ag 0.004 0.491 0.935
Ag 0.041 0.941 0.004
Ag 0.478 0.491 0.935
Au 0.607 0.942 0.991
O 0.238 0.280 0.023
O 0.998 0.286 0.779
O 0.482 0.271 0.276
O 0.503 0.751 0.269
O 0.739 0.317 0.039
O 0.738 0.249 0.541
O 0.505 0.280 0.787
O 0.234 0.045 0.184
O 0.997 0.753 0.265
O 0.264 0.586 0.722
O 0.263 0.805 0.558
O 0.241 0.511 0.276
O 0.252 0.205 0.568
O 0.718 0.061 0.164
O 0.245 0.029 0.785
O 0.002 0.798 0.797
O 0.747 0.501 0.290
O 0.745 0.637 0.048
O 0.745 0.563 0.735
O 0.517 0.810 0.815
O 0.243 0.661 0.039
O 0.739 0.764 0.551
O 0.753 0.038 0.716
O 0.992 0.265 0.275
K has 8 or 9 O at 2.65–3.11 Å; Rb has 9 O at 2.73–3.17 Å; V has 4 O at 1.61–1.89 Å; Ag has 3 to 7 O at 2.24–2.67 Å; Au has 2 O at 2.01–2.06 Å.
Volume 13.87 Å³/atom. Energy +45.2 meV/atom.

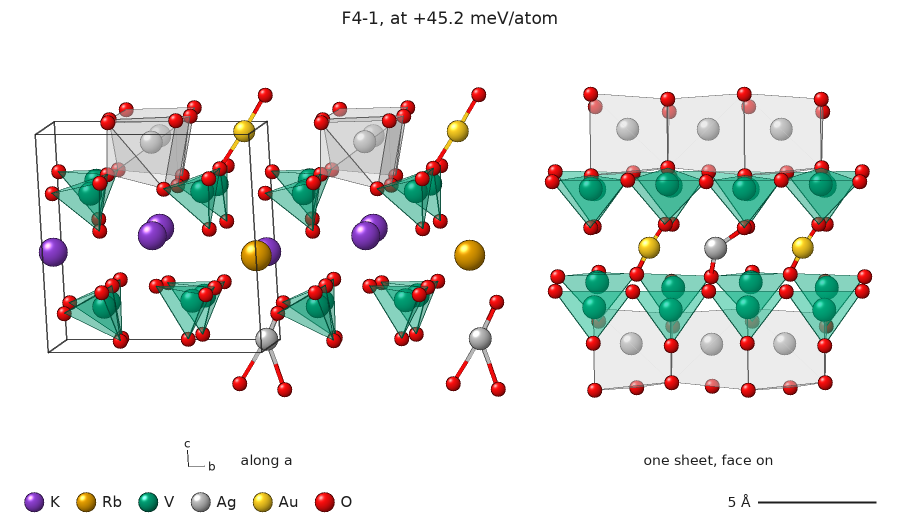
F4-1, at +45.2 meV/atom, seen along a (left) and as one sheet, face on (right), with its conventional cell outlined. Polyhedra are drawn round V and Ag where four to nine neighbours enclose it, and the bonds of K and Rb are left out.

The special quasirandom structure of F4, relaxed:
P1; a 6.667, b 8.307, c 10.412, α 92.3, β 93.2, γ 90.6
K 0.930 0.456 0.495
K 0.008 0.509 0.048
K 0.969 0.006 0.000
Rb 0.498 0.471 0.028
V 0.271 0.767 0.787
V 0.738 0.172 0.293
V 0.257 0.203 0.761
V 0.767 0.257 0.766
V 0.243 0.259 0.289
V 0.757 0.770 0.304
V 0.765 0.699 0.766
V 0.249 0.689 0.332
Ag 0.504 0.974 0.544
Ag 0.419 0.486 0.583
Ag 0.005 0.973 0.546
Au 0.505 0.921 0.071
O 0.792 0.285 0.923
O 0.944 0.285 0.258
O 0.489 0.289 0.715
O 0.521 0.777 0.715
O 0.256 0.212 0.917
O 0.250 0.211 0.441
O 0.530 0.283 0.260
O 0.759 0.061 0.743
O 0.999 0.783 0.727
O 0.742 0.590 0.237
O 0.785 0.753 0.462
O 0.760 0.504 0.713
O 0.752 0.137 0.449
O 0.262 0.005 0.708
O 0.730 0.976 0.208
O 0.043 0.795 0.274
O 0.263 0.573 0.808
O 0.293 0.844 0.939
O 0.245 0.496 0.257
O 0.463 0.799 0.310
O 0.772 0.702 0.924
O 0.232 0.668 0.490
O 0.227 0.096 0.198
O 0.027 0.284 0.702
K has 5 or 7 O at 2.59–3.02 Å; Rb has 7 O at 2.76–3.00 Å; V has 4 or 5 O at 1.62–2.17 Å, not counting any longer bonds; Ag has 3 to 7 O at 2.19–2.81 Å (uncounted ones from 2.69); Au has 2 O at 2.00–2.04 Å.
Volume 14.38 Å³/atom. Energy +61.2 meV/atom.

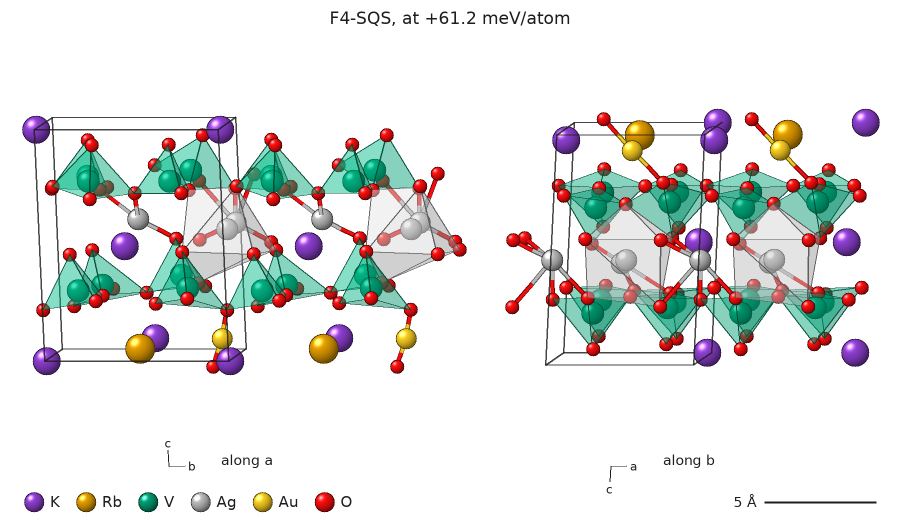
F4-SQS, at +61.2 meV/atom, seen along a (left) and along b (right), with its conventional cell outlined. Polyhedra are drawn round V and Ag where four to nine neighbours enclose it, and the bonds of K and Rb are left out.

## Competing phases

729 phases of these elements were relaxed in the same potential. They are known or predicted structures, some with an element swapped. The lowest mixture of them with the composition K3RbV8Ag3AuO24, by shares of the atoms, with formation energies in eV per atom:
0.0417 of KVO3 (Pbcm), -2.4112
0.2000 of RbV3O8 (P21/m), -2.3738
0.0417 of RbVO3 (Pbcm), -2.4173
0.6667 of KV2AgO6 (C2/c), -2.0593
0.0167 of Au (Fm-3m), 0.0000
0.0333 of AgAuO2 (P21/c), -0.1133
The mixture's formation energy is -2.0526 and that of the lowest state of K3RbV8Ag3AuO24 is -2.0257 eV per atom, so the crystal lies 26.9 meV/atom above the mixture at 0 K, without zero-point energy. At 0 K in this potential, K3RbV8Ag3AuO24 is unstable against decomposition into KVO3, RbV3O8, RbVO3, KV2AgO6, Au and AgAuO2. A competing phase that the list lacks would raise that height.

Other phases, with the space group that each started in, its formation energy in eV per atom and its height in meV per atom above that mixture's plane:
Rb3V5O14 (P31m) -2.392, +2
KV3O8 (P21/m) -2.365, +6
K3V5O14 (P31m) -2.382, +7
KVO3 (Pnma) -2.403, +8
Au (P63/mmc) 0.009, +8
Au (Cmcm) 0.009, +8
KVO3 (C2/c) -2.402, +9
AgAu8 (I4/mmm) -0.023, +10
VAgO3 (Cm) -1.697, +10
AgAu7 (Fm-3m) -0.027, +11
K2V8O21 (C2/m) -2.351, +14
RbVO3 (C2/c) -2.402, +15
AgAu4 (I4/m) -0.040, +20
KV3O8 (Cmcm) -2.351, +20
Ag3Au13 (Amm2) -0.036, +20
Au2O3 (Fdd2) -0.025, +22
V4Ag2O11 (C2/m) -1.947, +22
AgAu3 (Pm-3m) -0.052, +23
AgAu3 (I4/mmm) -0.050, +24
V3AgO8 (P21/m) -2.052, +26
VAgO3 (C2/c) -1.681, +26
AgAu5 (Cm) -0.022, +27
Ag2Au7 (P-31m) -0.038, +28
V18Ag7O48 (P1) -2.025, +29
RbVO3 (Pnma) -2.388, +29
V12Ag5O32 (Cm) -2.012, +30
Ag3Au8 (C2/m) -0.051, +30
VAgO3 (C2/c) -1.677, +30
AgAu3 (P63/mmc) -0.043, +32
Ag3Au7 (C2/m) -0.055, +34
VAg3O4 (C2/c) -1.117, +34
KV4Ag11O16 (Pbca) -1.223, +38
Rb2V3O8 (P4bm) -2.447, +40
AgAu2O4 (I41/a) -0.046, +41
AgAu2 (Immm) -0.057, +43
K2V3O8 (P4bm) -2.439, +44
Ag2Au5 (C2/c) -0.041, +44
Rb2V5O13 (I4mm) -2.387, +50
K5V3O10 (P41212) -2.387, +50
Ag3Au5 (Cmmm) -0.062, +50
VAg3O4 (I-42m) -1.100, +51
AgAu6 (R-3) 0.011, +53
KV4O10 (Cmcm) -2.387, +54
RbV4O10 (C2/m) -2.388, +55
Rb2V3O8 (P4bm) -2.431, +56
V6AgO15 (Cm) -2.194, +56
Ag2Au3 (P4/m) -0.063, +56
V2O5 (Pmmn) -2.285, +58
Rb5V3O10 (P41212) -2.386, +60
K2V5O13 (I4mm) -2.370, +64
Ag5Au7 (P-1) -0.061, +64
Ag3Au4 (Immm) -0.064, +64
AgAuO2 (Pmmm) -0.049, +64
V2O5 (P21/m) -2.278, +65
V4Ag3O12 (P1) -1.717, +65
VAg2O4 (Pnma) -1.198, +76
V2AgO6 (P-1) -1.788, +76
K2Rb2V2O7 (C2/m) -2.377, +76
Ag4Au5 (I4/mmm) -0.056, +77
V4AgO10 (Cm) -2.129, +77
O2 (C2/m) 0.000, +77
O2 (C2/m) 0.000, +78
KRb3V2O7 (C2/m) -2.376, +79
AgAu (P4/mmm) -0.070, +79
AgAu (Imma) -0.069, +80
O2 (P41212) 0.003, +80
KV2O5 (Pmmn) -2.445, +82
VO3 (C2/m) -1.978, +82
K4V2O7 (C2/m) -2.366, +82
AuO (C2/c) 0.049, +88
AuO (P21/c) 0.049, +88
RbV3O8 (C2/m) -2.283, +91
Rb4V2O7 (C2/m) -2.365, +92
RbV2O5 (Pmmn) -2.436, +95
KV3O8 (C2/m) -2.276, +95
AgAu (R-3m) -0.054, +95
RbV3O8 (P-3m1) -2.277, +96
V2O5 (Pnma) -2.242, +101
Ag4Au3 (Immm) -0.065, +106
Au3O4 (P21/c) 0.062, +106
Ag5Au4 (I4/mmm) -0.056, +110
V3O7 (C2/c) -2.345, +111
AuO (I41/a) 0.075, +114
VAg4O4 (I-4) -0.941, +115
V3O7 (I4/mmm) -2.340, +116
Ag3Au2 (C2/m) -0.062, +117
KV3O7 (C2/m) -2.456, +124
V3AgO8 (C2/m) -1.951, +127
Ag5Au3 (I-4m2) -0.059, +127
Ag7Au5 (Pmm2) -0.046, +128
V3O7 (Pmmn) -2.328, +128
V2AuO6 (P-1) -1.700, +131
KV2O5 (Cmcm) -2.390, +137
Ag2Au (Immm) -0.060, +140
KAuO2 (Pmmm) -0.850, +143
RbV2O5 (Cmcm) -2.386, +145
V2Ag2O7 (C2/c) -1.413, +146
K3V3O8 (P-3m1) -2.430, +148
V5O12 (P1) -2.261, +148
V4O9 (Pnma) -2.368, +149
V2Ag2O7 (Fdd2) -1.407, +152
KAuO2 (C2/m) -0.839, +154
Ag7Au3 (C2/m) -0.055, +154
KAuO2 (Cmcm) -0.837, +156
KAu2O4 (I41/a) -0.431, +158
V2Ag2O7 (P-1) -1.400, +159
Ag8Au3 (C2/m) -0.053, +164
V2Ag3O8 (P21/c) -1.182, +166
V2Ag3O8 (P-1) -1.182, +166
V5O12 (P21/c) -2.242, +168
Ag5Au2 (C2/c) -0.045, +169
Ag2O (Pn-3m) -0.055, +170
Ag2O (Cmce) -0.055, +170
Rb3V3O8 (P-3m1) -2.414, +170
V5O12 (C2) -2.238, +172
Ag3Au (I4/mmm) -0.051, +173
Ag3Au (Pm-3m) -0.051, +173
RbAu2O4 (I41/a) -0.420, +173
RbAuO2 (Cmcm) -0.825, +175
V4Au2O11 (C2/m) -1.757, +176
Ag6Au5 (C2/m) 0.014, +177
Ag3Au (P63/mmc) -0.045, +179
K3VO4 (Pnma) -2.290, +181
V6O13 (P21/c) -2.397, +184
K5RbV2O8 (P1) -2.287, +186
V6O13 (C2/m) -2.395, +186
V6O13 (P21/c) -2.395, +186
Ag3O (P-31m) -0.055, +188
AgO (P21/c) 0.001, +188
Ag2O (Ibam) -0.036, +188
AgO (I41/a) 0.003, +191
K3Rb3V2O8 (P1) -2.285, +191
V6O13 (Fmmm) -2.389, +193
K2RbVO4 (P21/m) -2.282, +193
Ag7Au2 (P-31m) -0.036, +196
KRb2VO4 (P21) -2.282, +197
K3VO4 (P213) -2.274, +197
Ag4Au (I4/m) -0.042, +197
V5O12 (C2) -2.208, +201
RbAuO2 (C2/m) -0.798, +203
Rb3VO4 (Pnma) -2.280, +203
Ag13Au3 (Amm2) -0.036, +207
KRb2VO4 (Pmmn) -2.264, +214
Ag5Au (Cmmm) -0.034, +214
V2Au2O7 (C2/c) -1.290, +215
Ag4O3 (I41/amd) 0.021, +225
Rb2V4O9 (P42/m) -2.469, +225
K3VO4 (Pmn21) -2.244, +228
AgO (C2/c) 0.040, +228
AgO (Cccm) 0.040, +228
Ag13Au2 (P-1) -0.026, +232
Ag7Au (Fm-3m) -0.026, +235
Ag8Au (I4/mmm) -0.024, +242
Ag4O3 (P4/mmm) 0.041, +244
RbO8 (P1) -0.241, +256
KO8 (P1) -0.233, +260
Ag6Au (R-3m) 0.006, +262
K3VO4 (I-42m) -2.208, +263
Rb3VO4 (Pmn21) -2.216, +267
Ag3O4 (P21/c) 0.097, +269
RbO8 (C2) -0.226, +271
RbO8 (Cm) -0.225, +271
K2V2O5 (C2/m) -2.397, +274
KO8 (Cm) -0.214, +279
VO2 (P21/c) -2.441, +280
Ag2O (P-3m1) 0.062, +287
VO2 (P42/mnm) -2.432, +288
KO8 (C2) -0.199, +293
Ag2O3 (Fdd2) 0.132, +298
Ag (Fm-3m) 0.000, +299
Ag (P63/mmc) 0.001, +300
Ag (P63/mmc) 0.004, +303
KAu12 (I4/mmm) 0.012, +306
K3V14O28 (I4/m) -2.465, +328
K2O9 (P21/c) -0.426, +331
KV4O8 (I4/m) -2.468, +337
KO4 (Immm) -0.485, +340
RbV4O8 (I4/m) -2.467, +340
RbV4O8 (C2/m) -2.467, +340
Rb2O9 (P21/c) -0.422, +341
V9O17 (P-1) -2.468, +354
V9O17 (P-1) -2.467, +355
V8O15 (P-1) -2.472, +363
KRbO6 (C2/m) -0.648, +368
RbO4 (P21/c) -0.461, +371
KAgO2 (Pmmm) -0.695, +373
KAg3O2 (Ibam) -0.438, +373
K2VO3 (Cmcm) -2.272, +373
K2Ag2Au15 (R-3m) -0.058, +375
V7O13 (P-1) -2.475, +377
KAg6Au6 (Immm) -0.050, +381
KAgO2 (C2/m) -0.686, +382
KAgO2 (P21/c) -0.685, +382
KO3 (I4/mcm) -0.628, +385
KAgO2 (Cmcm) -0.683, +385
RbO3 (P21/c) -0.630, +390
V6O11 (P-1) -2.483, +393
V6O11 (P-1) -2.481, +394
RbAg6Au6 (Immm) -0.036, +398
Rb2Ag2Au15 (R-3m) -0.038, +398
KO3 (Imm2) -0.612, +400
Rb2Au17 (R-3m) -0.004, +401
RbAgO2 (Cmcm) -0.669, +406
Rb2VO3 (Cmcm) -2.246, +410
RbAgO2 (Pmmm) -0.663, +413
V5O9 (P-1) -2.494, +415
V5O9 (P-1) -2.493, +416
KO2 (Immm) -0.905, +419
RbO2 (I4/mmm) -0.915, +419
RbAg3O2 (Ibam) -0.397, +419
KO2 (C2/m) -0.903, +421
KO2 (I4/mmm) -0.903, +422
KRbO4 (C2/m) -0.908, +422
RbO2 (P21/m) -0.912, +422
RbO2 (I4/mmm) -0.912, +422
RbAgO2 (C2/c) -0.652, +424
K3Au2O4 (Cmcm) -0.880, +427
KO2 (P21/c) -0.894, +430
KAuO (I4/mmm) -0.860, +438
KV4O8 (C2/m) -2.366, +438
K3RbO8 (I4/mmm) -0.887, +440
KV6O11 (P63/mmc) -2.487, +441
V6O11 (Cmcm) -2.424, +452
KAg8Au4 (I4/mmm) -0.025, +453
V4O7 (P-1) -2.503, +457
RbO2 (Cmmm) -0.875, +460
KV2O4 (Pmmn) -2.416, +461
KRb3O8 (I-42m) -0.869, +462
RbAuO (I4/mmm) -0.846, +463
RbV2O4 (Pmmn) -2.402, +479
KRb2O6 (Immm) -0.851, +480
KV2O4 (P-1) -2.387, +490
K4Ag3O6 (C2/m) -0.780, +499
KAu5 (P6/mmm) -0.120, +516
KV2O4 (Pnma) -2.349, +528
V3O5 (C2/c) -2.519, +531
V3O5 (P21/c) -2.520, +531
KRbAu10 (Pmmm) -0.105, +534
K3AuO3 (P21/c) -1.126, +543
K3Ag2O4 (Cmcm) -0.829, +544
RbAu5 (P6/mmm) -0.091, +551
KAgO (I4/mmm) -0.844, +554
K3AuO3 (P42/mnm) -1.112, +557
K3RbO6 (R-3c) -1.014, +562
K2O3 (I-43d) -0.999, +575
KRb3O6 (R-3c) -1.006, +576
Rb2O3 (I-42d) -1.009, +576
Rb2O3 (R3c) -1.007, +579
Rb3Ag2O4 (Amm2) -0.802, +581
K2AuO2 (I4/mmm) -0.976, +582
RbAgO (I4/mmm) -0.824, +585
Rb2O3 (I-43d) -0.988, +598
Rb3AuO3 (C2/m) -1.082, +600
Rb2AuO2 (I4/mmm) -0.955, +615
Rb3AuO3 (P42/mnm) -1.067, +616
K7Ag3O8 (P1) -0.951, +618
KAg2Au3 (P6/mmm) -0.092, +644
KAg12 (I4/mmm) 0.076, +645
K2RbO4 (Cc) -1.007, +677
K4AuO4 (I4/m) -1.052, +679
V5O8 (C2/m) -2.442, +685
KRb2O4 (Cc) -1.002, +687
K3AgO3 (P21/c) -1.016, +696
K2Ag5Au5 (Pmmm) -0.059, +702
K2Au7 (R-3m) -0.139, +710
V2O3 (C2/c) -2.523, +726
KO (Cmce) -1.216, +732
Rb4AuO4 (I4/m) -1.013, +732
KO (Immm) -1.215, +732
Rb2Ag5Au5 (Pmmm) -0.033, +733
V2O3 (Ia-3) -2.516, +733
K2Ag17 (R-3m) 0.072, +741
KAg3Au2 (P6/mmm) -0.039, +747
Rb3AgO3 (P-1) -0.974, +751
KO (P-62m) -1.196, +752
Rb2Ag17 (R-3m) 0.092, +764
Rb2Au7 (R-3m) -0.091, +765
KRbO2 (C2/c) -1.184, +771
KVO2 (P63/mmc) -2.217, +777
KVO2 (R-3m) -2.217, +778
RbO (Immm) -1.172, +791
K5AuO4 (P4/n) -1.146, +793
RbO (Cmce) -1.169, +794
KAu3 (R-3m) -0.145, +810
V2O3 (C2/m) -2.439, +810
KV10O15 (Cmce) -2.459, +812
RbV10O15 (Cmce) -2.459, +813
K3AuO2 (P41212) -1.119, +816
RbO (P-62m) -1.146, +817
K2RbAu9 (R-3m) -0.127, +830
K3AuO2 (P42/mnm) -1.101, +834
K2RbAuO2 (Pnnm) -1.104, +836
K3AgAu8 (R3m) -0.118, +862
Rb3AuO2 (P21/c) -1.085, +864
K3Ag2Au7 (R-3m) -0.139, +866
Rb3AuO2 (P21/c) -1.082, +868
RbAu3 (C2/m) -0.087, +875
Rb3AuO2 (P42/mnm) -1.054, +896
VAu8 (I4/mmm) 0.010, +900
K3AgO2 (P212121) -1.056, +928
KAg5 (P6/mmm) 0.063, +948
K3AgO2 (Ibam) -1.033, +951
K2RbAgO2 (Pnnm) -1.036, +954
KRbAg10 (Pmmm) 0.078, +965
Rb3AgO2 (P212121) -1.019, +980
RbAg5 (P6/mmm) 0.093, +983
Rb3AgO2 (P21/c) -1.015, +985
KRb2Au7 (Cmmm) -0.137, +1014
RbAgAu2 (R-3m) -0.018, +1018
K3Au7 (Cmmm) -0.127, +1019
KV13O18 (R3) -2.397, +1019
RbV13O18 (R-3) -2.397, +1019
Rb3Au7 (Cmmm) -0.133, +1022
KRb2Au7 (Amm2) -0.127, +1025
K2RbAu7 (Cmmm) -0.121, +1027
Rb3AgO2 (Ibam) -0.964, +1036
KAu2 (P63/mmc) -0.182, +1091
KAu2 (Fd-3m) -0.178, +1094
V3O4 (Fd-3m) -2.373, +1102
V3O4 (Pbcm) -2.364, +1112
K3RbAu8 (P3m1) -0.162, +1113
K2Ag7 (R-3m) 0.069, +1150
RbAu2 (P63/mmc) -0.111, +1172
K5Au3O2 (Pbam) -0.734, +1191
K2AgAu3 (C2/m) -0.128, +1194
RbAu2 (C2/m) -0.071, +1211
Rb5Au3O2 (Pbam) -0.710, +1229
K2RbAg9 (R-3m) 0.091, +1272
Rb3Ag2Au4 (C2/m) -0.055, +1294
KAg3 (R-3m) 0.149, +1327
RbAg3 (R-3m) 0.146, +1332
VAu5 (Cmmm) 0.006, +1340
K2Au3 (Cmce) -0.183, +1344
K2Au3 (Immm) -0.181, +1346
K7Au5O2 (Immm) -0.554, +1366
KRbAu3 (Imm2) -0.165, +1368
Rb2Au3 (Immm) -0.158, +1381
Rb2Au3 (Cmce) -0.155, +1384
K2O (Fm-3m) -1.181, +1389
K2O (Pbca) -1.181, +1389
K2O (Immm) -1.181, +1389
Rb7Au5O2 (Immm) -0.543, +1392
KRb6O4 (P63mc) -1.050, +1424
K3RbO2 (P-4m2) -1.151, +1425
K2Ag3Au (C2/m) 0.011, +1433
KRbO (Pnma) -1.133, +1448
KRbO (R-3m) -1.132, +1449
K2Rb5O4 (C2/m) -1.002, +1470
K2AgAu2 (Immm) -0.113, +1474
KRb3O2 (C2/m) -1.108, +1478
K3Ag7 (Cmmm) 0.129, +1483
K5RbO3 (C2/m) -1.089, +1485
KRb2Ag7 (Cmmm) 0.125, +1485
KRb5O3 (P2/m) -1.100, +1488
K3Au4 (Cmcm) -0.146, +1490
Rb3Ag7 (Cmmm) 0.128, +1492
Rb2O (Fm-3m) -1.090, +1502
Rb2O (Pnnm) -1.090, +1502
Rb2O (R-3m) -1.090, +1502
Rb2AgAu2 (Immm) -0.088, +1511
Rb2O (Pnma) -1.078, +1513
Rb3Au4 (Cmcm) -0.132, +1517
K5Rb7O6 (Amm2) -1.055, +1528
KAg2 (P63/mmc) 0.081, +1553
K3AuO (Pm-3m) -0.752, +1554
VAu4 (I4/m) -0.044, +1558
K5AuO2 (Cmcm) -0.844, +1562
KAg2 (Fd-3m) 0.096, +1568
K8Au2O3 (C2/m) -0.794, +1574
K2RbAuO (I4/mcm) -0.730, +1582
K10Au4O3 (I4/mmm) -0.672, +1588
K3RbAg8 (R3m) 0.118, +1592
K7Au3O2 (I4/mmm) -0.638, +1602
K5Rb2Au3O2 (I4/mmm) -0.643, +1602
Rb11AuO5 (C2/m) -0.901, +1612
Rb3AuO (Pnma) -0.704, +1620
K3AuO (P63/mmc) -0.684, +1622
Rb8Au2O3 (C2/m) -0.760, +1626
Rb5AuO2 (Cmcm) -0.799, +1626
K3Rb4Au3O2 (Immm) -0.621, +1629
Rb3AuO (Pm-3m) -0.693, +1631
Rb3AuO (P63/mmc) -0.690, +1635
RbAg2 (I4/mcm) 0.153, +1635
K4Au2O (I4/mmm) -0.555, +1637
K2Ag2Au (Immm) -0.004, +1643
Rb5Au6 (Cmmm) -0.100, +1649
Rb10Au4O3 (I4/mmm) -0.626, +1652
Rb7Au3O2 (I4/mmm) -0.597, +1661
K12Au3O4 (Im-3m) -0.760, +1668
Rb2Ag2Au (Immm) 0.017, +1676
Rb4Au2O (I4/mmm) -0.524, +1686
K6Au4O (P4/mnc) -0.384, +1705
Rb6Au4O (P4/mnc) -0.389, +1718
K3AgO (Pm-3m) -0.631, +1734
Rb12Au3O4 (Im-3) -0.697, +1750
K8Au6O (R-3) -0.289, +1752
Rb5Au3O (I4/mcm) -0.391, +1755
KAu (P63/mmc) -0.145, +1764

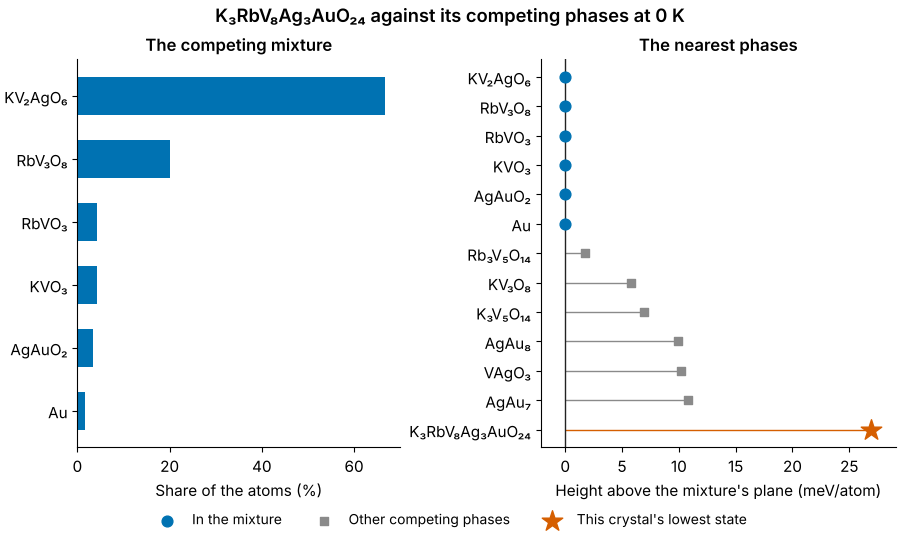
At 0 K the lowest state of K3RbV8Ag3AuO24 lies 26.9 meV/atom above the lowest mixture of the competing phases that were tried, which by shares of the atoms is 67% KV2AgO6, 20% RbV3O8, 4.2% RbVO3, 4.2% KVO3, 3.3% AgAuO2 and 1.7% Au. On the right, the lowest form of each nearby phase is set against a plane through the mixture's energies.

## The polymorphs against temperature

A polymorph is one ordered structure, or one framework with all its orderings, and states of nearly the same structure count as one. Its free energy is its static energy, with the free energy of its own orderings if it has any, plus harmonic vibrations, which for a framework are interpolated between those of up to three orderings. The symmetry copies of a framework's lowest ordering don't count as entropy in it, though some may remain where its symmetry wasn't found. Polymorphs don't mix: at each temperature the crystal takes the one of lowest free energy. The harmonic estimate flatters floppy frameworks, above all when hot, and knows nothing of melting. Orderings are worked out for only a few frameworks at most, so any other polymorph has no entropy of mixing, and its free energy is an upper bound.

In this potential, at 100 K K3RbV8Ag3AuO24 is unstable, and would split into Au, KV2AgO6, RbV3O8, RbVO3 and O2 gas; at 200, 300, 450, 600, 750 and 900 K it is unstable, and would split into Au, KV2AgO6, Rb3V5O14, RbV3O8 and O2 gas. The products are the lowest mixture of the competing phases at each temperature, as ordered harmonic solids or ideal gases at 1 bar. There are no liquids, so a temperature at which a gas appears is rough. They form no solid solutions, which flatters a hot crystal. Nothing here says how fast it would split. At 300 K, the form of Rb3V5O14 that is used had over 1% of imaginary modes in a small supercell, so the products' free energy is rough.

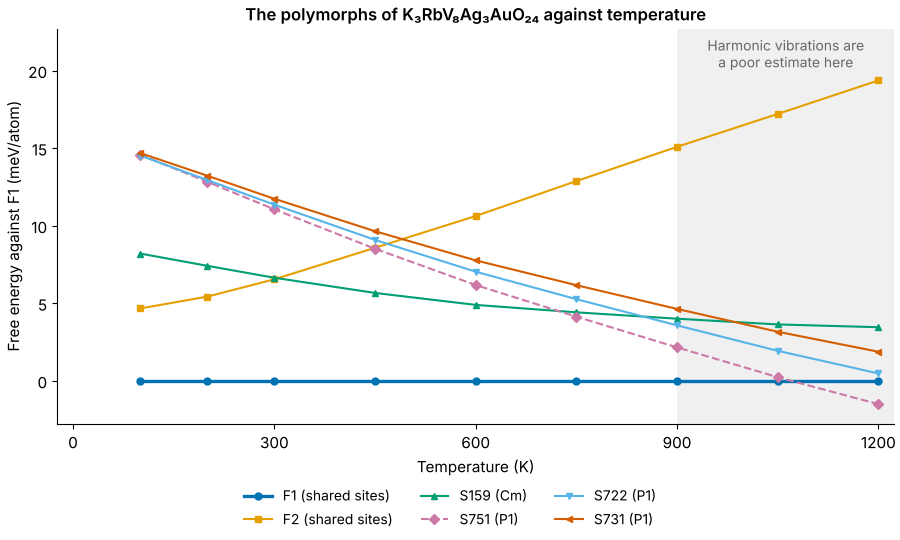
The free energies of the 6 polymorphs that come nearest to the lowest at some temperature up to 900 K, each with harmonic vibrations and any orderings of its own. The lowest is F1 from 100 to 900 K. The next is F2 at 300 K, 6.5 meV/atom higher, and S751 at 900 K, 2.1 meV/atom higher. Dashed lines are rough: S751 owes much to soft modes, where the harmonic estimate is poor.

